# Work function: Er3Bi8Sb, polymorph F1

The slabs' levels are VASP's, in r²SCAN+rVV10.

Er3Bi8Sb is treated as an alloy, with no charges.

## Set-up

The slabs are cut from F1-1, the ordering of polymorph F1 that stands for the most weight at 300 K, 81%. The slabs are those of the surface energies, with the same indices.

As it is calculated here, without spin or U, the crystal is a metal, so it has a work function and no band edges. That is the energy from the Fermi level to the vacuum just outside a face.

## The (001) face

The slab has 48 atoms in 2 repeats of the crystal, and as cut is 19.9 Å thick. No thicker one was run in DFT.

This is VASP's electrostatic energy of an electron, averaged over planes, on the slab's own zero. Each pair is a height above the slab's middle in Å and the energy in eV.

```
−17.08 4.701; −16.58 4.701; −16.08 4.701; −15.58 4.701; −15.08 4.701; −14.58 4.701; −14.08 4.701; −13.58 4.700; −13.08 4.696; −12.58 4.684; −12.08 4.635; −11.58 4.454; −11.08 3.793; −10.58 1.775; −10.08 −1.182; −9.58 −3.206; −9.08 −2.994; −8.58 −2.123; −8.08 −2.171; −7.58 −3.134; −7.08 −4.078; −6.58 −3.916; −6.08 −3.037; −5.58 −3.220; −5.08 −4.212; −4.58 −4.082; −4.08 −3.764; −3.58 −4.116; −3.08 −4.368; −2.58 −3.302; −2.08 −2.330; −1.58 −2.020; −1.08 −2.356; −0.58 −2.552; −0.08 −2.800; 0.42 −3.255; 0.92 −3.497; 1.42 −2.689; 1.92 −2.272; 2.42 −2.570; 2.92 −3.658; 3.42 −4.265; 3.92 −3.578; 4.42 −3.115; 4.92 −3.997; 5.42 −4.445; 5.92 −3.778; 6.42 −3.671; 6.92 −4.328; 7.42 −4.122; 7.92 −2.876; 8.42 −2.091; 8.92 −1.909; 9.42 −1.894; 9.92 −0.769; 10.42 1.431; 10.92 3.192; 11.42 4.217; 11.92 4.531; 12.42 4.618; 12.92 4.642; 13.42 4.648; 13.92 4.650; 14.42 4.650; 14.92 4.651; 15.42 4.651; 15.92 4.651; 16.42 4.651; 16.92 4.651
```

The vacuum level, read 1.5 Å from the cell's edge, is 4.701 eV below the slab and 4.651 above it. It changes by 0.000 eV over the next 0.7 Å inward.

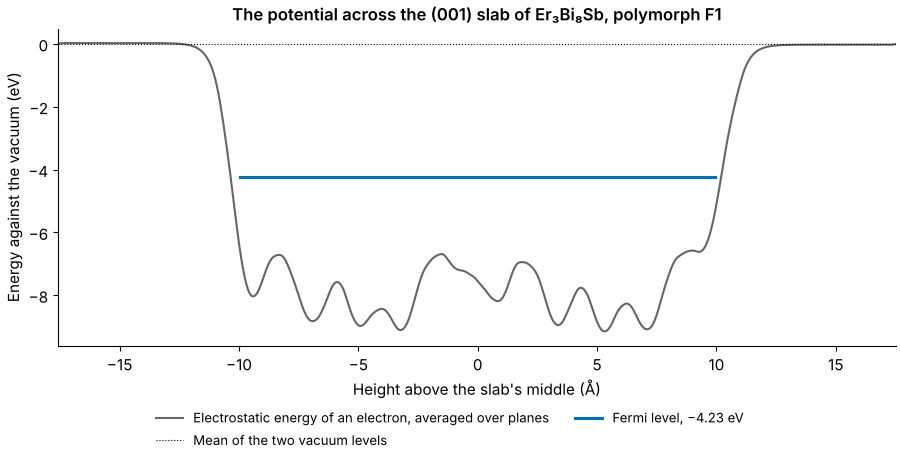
The potential across the (001) slab in r²SCAN+rVV10, with its Fermi level.

At each point of the relaxation the driver returned the mean vacuum level and the Fermi level, in eV.

| Point | Vacuum | Fermi level | Difference |
| --- | --- | --- | --- |
| 1 | 4.645 | 0.512 | 4.133 |
| 2 | 4.685 | 0.412 | 4.273 |
| 3 | 4.676 | 0.442 | 4.234 |
| 4 | 4.684 | 0.424 | 4.260 |
| 5 | 4.678 | 0.433 | 4.245 |
| 6 | 4.681 | 0.434 | 4.247 |
| 7 | 4.678 | 0.430 | 4.248 |
| 8 | 4.680 | 0.441 | 4.239 |

```
 E-fermi :   0.4419     XC(G=0):  -6.7769     alpha+bet : -5.3296
```

The slab's Fermi level is 0.442 eV, so its work function is 4.26 and 4.21 eV below and above.

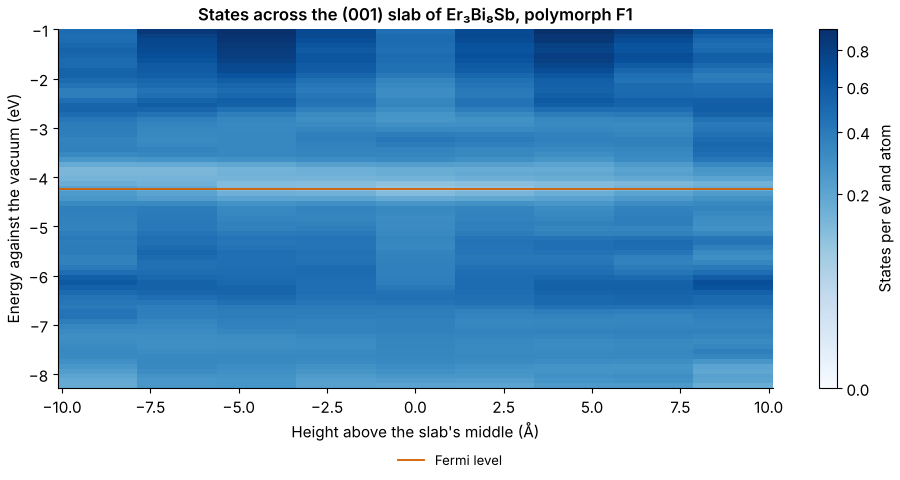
The density of states in slices across the (001) slab in r²SCAN+rVV10, counting only what lies within the atoms' spheres, with each atom shared between its two nearest slices. It comes from a 8×2×1 mesh with each level broadened by a Gaussian of 0.1 eV, so edges are blurred and a wide band can show false dips. The colour scale is stretched at its low end, so that faint states show.

## The (100) face

The slab has 24 atoms in 1 repeat of the crystal, and as cut is 14.8 Å thick. No thicker one was run in DFT.

This is VASP's electrostatic energy of an electron, averaged over planes, on the slab's own zero. Each pair is a height above the slab's middle in Å and the energy in eV.

```
−14.53 5.020; −14.03 5.020; −13.53 5.020; −13.03 5.020; −12.53 5.020; −12.03 5.020; −11.53 5.019; −11.03 5.018; −10.53 5.013; −10.03 4.991; −9.53 4.911; −9.03 4.610; −8.53 3.510; −8.03 0.239; −7.53 −3.868; −7.03 −5.803; −6.53 −4.677; −6.03 −2.076; −5.53 −1.602; −5.03 −2.058; −4.53 −2.435; −4.03 −3.018; −3.53 −3.094; −3.03 −2.533; −2.53 −2.007; −2.03 −2.803; −1.53 −4.084; −1.03 −4.038; −0.53 −3.856; −0.03 −5.473; 0.47 −5.769; 0.97 −2.940; 1.47 −1.098; 1.97 −4.228; 2.47 −6.219; 2.97 −5.202; 3.47 −4.488; 3.97 −4.869; 4.47 −4.033; 4.97 −1.971; 5.47 −1.590; 5.97 −4.151; 6.47 −6.116; 6.97 −4.801; 7.47 −1.695; 7.97 1.165; 8.47 2.670; 8.97 3.169; 9.47 3.335; 9.97 3.393; 10.47 3.413; 10.97 3.421; 11.47 3.425; 11.97 3.427; 12.47 3.428; 12.97 3.428; 13.47 3.428; 13.97 3.429; 14.47 3.429
```

The vacuum level, read 1.5 Å from the cell's edge, is 5.020 eV below the slab and 3.428 above it. It changes by 0.000 eV over the next 0.7 Å inward.

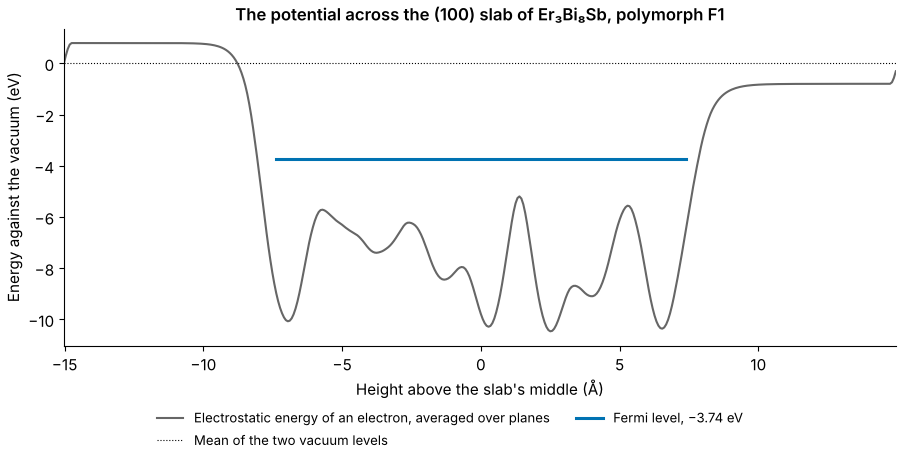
The potential across the (100) slab in r²SCAN+rVV10, with its Fermi level. The step at the cell's edge is the dipole correction.

At each point of the relaxation the driver returned the mean vacuum level and the Fermi level, in eV.

| Point | Vacuum | Fermi level | Difference |
| --- | --- | --- | --- |
| 1 | 4.220 | 0.524 | 3.696 |
| 2 | 4.239 | 0.454 | 3.785 |
| 3 | 4.224 | 0.482 | 3.742 |

```
 E-fermi :   0.4817     XC(G=0):  -6.4875     alpha+bet : -5.0720
```

The slab's Fermi level is 0.482 eV, so its work function is 4.54 and 2.95 eV below and above.

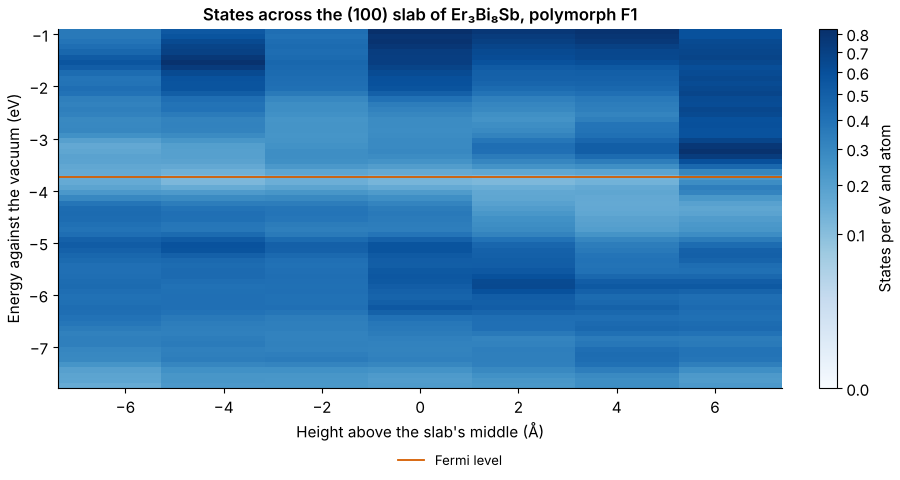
The density of states in slices across the (100) slab in r²SCAN+rVV10, counting only what lies within the atoms' spheres, with each atom shared between its two nearest slices. It comes from a 12×5×1 mesh with each level broadened by a Gaussian of 0.1 eV, so edges are blurred and a wide band can show false dips. The colour scale is stretched at its low end, so that faint states show.

## The (2 0 −1) face

The slab has 48 atoms in 2 repeats of the crystal, and as cut is 17.8 Å thick. No thicker one was run in DFT.

This is VASP's electrostatic energy of an electron, averaged over planes, on the slab's own zero. Each pair is a height above the slab's middle in Å and the energy in eV.

```
−16.02 4.243; −15.52 4.243; −15.02 4.243; −14.52 4.243; −14.02 4.244; −13.52 4.244; −13.02 4.245; −12.52 4.245; −12.02 4.244; −11.52 4.238; −11.02 4.216; −10.52 4.139; −10.02 3.866; −9.52 2.980; −9.02 1.460; −8.52 −0.727; −8.02 −3.987; −7.52 −6.793; −7.02 −6.013; −6.52 −2.182; −6.02 −0.397; −5.52 −1.544; −5.02 −4.163; −4.52 −5.901; −4.02 −5.589; −3.52 −3.423; −3.02 −1.217; −2.52 −1.509; −2.02 −4.416; −1.52 −6.346; −1.02 −4.530; −0.52 −1.558; −0.02 −0.382; 0.48 −0.531; 0.98 −1.809; 1.48 −4.405; 1.98 −6.459; 2.48 −4.909; 2.98 −1.748; 3.48 −0.973; 3.98 −2.781; 4.48 −5.232; 4.98 −6.010; 5.48 −4.866; 5.98 −2.433; 6.48 −1.294; 6.98 −2.090; 7.48 −5.137; 7.98 −6.035; 8.48 −3.248; 8.98 0.469; 9.48 2.787; 9.98 3.734; 10.48 4.042; 10.98 4.137; 11.48 4.166; 11.98 4.174; 12.48 4.177; 12.98 4.177; 13.48 4.177; 13.98 4.176; 14.48 4.176; 14.98 4.176; 15.48 4.175; 15.98 4.175
```

The vacuum level, read 1.5 Å from the cell's edge, is 4.243 eV below the slab and 4.176 above it. It changes by 0.001 eV over the next 0.7 Å inward.

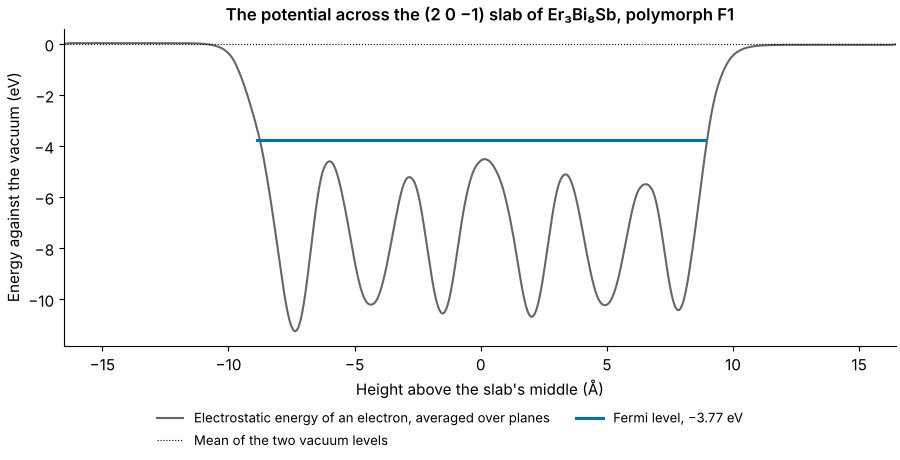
The potential across the (2 0 −1) slab in r²SCAN+rVV10, with its Fermi level.

At each point of the relaxation the driver returned the mean vacuum level and the Fermi level, in eV.

| Point | Vacuum | Fermi level | Difference |
| --- | --- | --- | --- |
| 1 | 4.139 | 0.492 | 3.647 |
| 2 | 4.206 | 0.431 | 3.775 |
| 3 | 4.209 | 0.440 | 3.769 |
| 4 | 4.209 | 0.437 | 3.772 |
| 5 | 4.212 | 0.449 | 3.763 |
| 6 | 4.203 | 0.438 | 3.765 |
| 7 | 4.213 | 0.448 | 3.765 |
| 8 | 4.202 | 0.440 | 3.762 |

```
 E-fermi :   0.4404     XC(G=0):  -6.5157     alpha+bet : -5.1201
```

The slab's Fermi level is 0.440 eV, so its work function is 3.80 and 3.74 eV below and above.

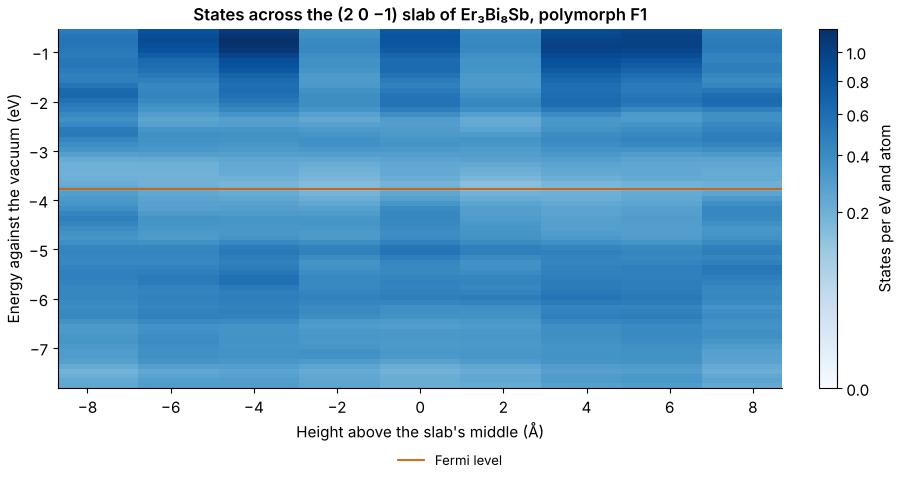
The density of states in slices across the (2 0 −1) slab in r²SCAN+rVV10, counting only what lies within the atoms' spheres, with each atom shared between its two nearest slices. It comes from a 8×2×1 mesh with each level broadened by a Gaussian of 0.1 eV, so edges are blurred and a wide band can show false dips. The colour scale is stretched at its low end, so that faint states show.

## Result and limits

In r²SCAN+rVV10 the work function is 4.26 and 4.21 eV on the two sides of (001), 4.54 and 2.95 eV on the two sides of (100) and 3.80 and 3.74 eV on the two sides of (2 0 −1). The faces are clean and in vacuum. Water, adsorbates or another termination add dipoles, which would move these levels. Spin–orbit coupling is left out. The 4f shell of Er is frozen in the core.
